# Thermoelectric transport: Zn4HI7, polymorph S11

The bands are VASP's, in r²SCAN, with a Hubbard U where the polymorph has one.

The nominal charges in Zn4HI7 are Zn +2, H -1 and I -1.

## Thermoelectric transport in Zn4HI7 (S11)

The values are those of state S11, which stands for the polymorph. The bands, and any rates of scattering, are those of the calculation of the carriers.

### From the bands alone

The Seebeck coefficient S is the mean entropy that a carrier takes with it, over its charge. It depends on how the time between collisions changes with energy, and not on its size, so with few carriers, all of one kind, the bands nearly settle it. Rigid bands are filled to each doping. Two simple models show how much it hangs on the scattering: one time for all carriers, and a rate in proportion to the density of states, as sound waves give. σ/τ is the conductivity for each second of that one time. A mean S is tr(σS)/tr σ, in which each direction counts by its conductivity, so off-diagonal terms can put it outside the three entries shown. The second model's rate can turn the sign of S, which is that model's doing and no prediction. Where heat excites about as many carriers as the doping gives, electrons and holes cancel in S, which then hangs on the gap and on the ratio of their times.

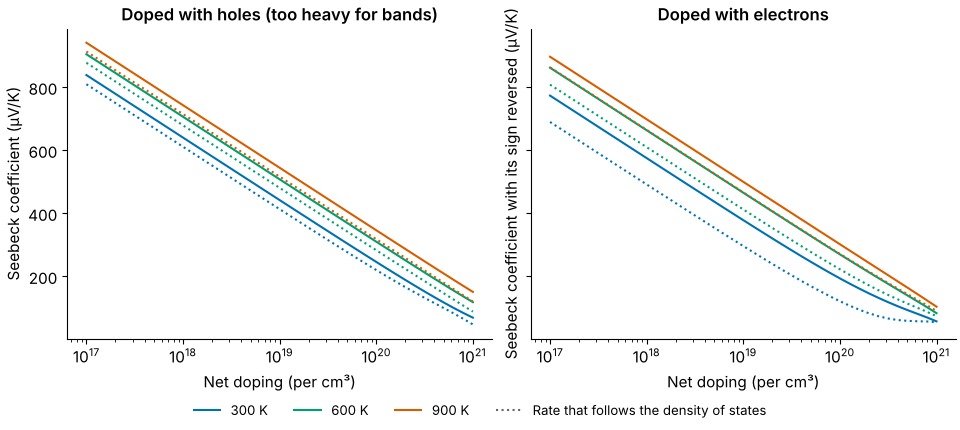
The Seebeck coefficient of Zn4HI7 (S11) from its bands alone, for grains side by side. Solid lines give every carrier the same time between collisions, and dotted ones a rate of scattering in proportion to the density of states. Where the carriers are too heavy for bands, the values are only formal.

With holes, which are too heavy for band transport, so that these are formal values, BoltzTraP2's sums give the following, with S in μV/K:

| T (K) | Net doping per cm³ | Fermi level into the band (eV) | S xx | S yy | S zz | Mean S | Mean S in the second model | σ/τ (S/(m s)) |
| --- | --- | --- | --- | --- | --- | --- | --- | --- |
| 300 | 10¹⁷ | −0.201 | +828 | +887 | +892 | +839 | +810 | 6.55×10¹⁴ |
| 300 | 3×10¹⁷ | −0.172 | +734 | +792 | +799 | +744 | +715 | 1.97×10¹⁵ |
| 300 | 10¹⁸ | −0.141 | +630 | +689 | +695 | +640 | +611 | 6.55×10¹⁵ |
| 300 | 3×10¹⁸ | −0.113 | +535 | +594 | +601 | +546 | +517 | 1.96×10¹⁶ |
| 300 | 10¹⁹ | −0.081 | +432 | +490 | +499 | +442 | +413 | 6.52×10¹⁶ |
| 300 | 3×10¹⁹ | −0.052 | +339 | +396 | +407 | +348 | +320 | 1.94×10¹⁷ |
| 300 | 10²⁰ | −0.018 | +240 | +293 | +312 | +246 | +220 | 6.27×10¹⁷ |
| 300 | 3×10²⁰ | +0.019 | +159 | +197 | +239 | +157 | +136 | 1.74×10¹⁸ |
| 300 | 10²¹ | +0.082 | +98 | +84 | +168 | +69 | +48 | 4.65×10¹⁸ |
| 600 | 10¹⁷ | −0.450 | +928 | +924 | +1029 | +905 | +878 | 4.74×10¹⁴ |
| 600 | 3×10¹⁷ | −0.393 | +834 | +830 | +935 | +810 | +783 | 1.42×10¹⁵ |
| 600 | 10¹⁸ | −0.331 | +730 | +726 | +832 | +706 | +679 | 4.74×10¹⁵ |
| 600 | 3×10¹⁸ | −0.274 | +635 | +631 | +738 | +612 | +585 | 1.42×10¹⁶ |
| 600 | 10¹⁹ | −0.212 | +532 | +527 | +634 | +508 | +481 | 4.73×10¹⁶ |
| 600 | 3×10¹⁹ | −0.154 | +437 | +432 | +540 | +414 | +386 | 1.41×10¹⁷ |
| 600 | 10²⁰ | −0.090 | +335 | +328 | +437 | +310 | +283 | 4.63×10¹⁷ |
| 600 | 3×10²⁰ | −0.026 | +244 | +231 | +343 | +217 | +190 | 1.32×10¹⁸ |
| 600 | 10²¹ | +0.060 | +149 | +122 | +240 | +119 | +88 | 3.75×10¹⁸ |
| 900 | 10¹⁷ | −0.719 | +965 | +947 | +1068 | +941 | +913 | 3.60×10¹⁴ |
| 900 | 3×10¹⁷ | −0.634 | +871 | +853 | +974 | +847 | +819 | 1.08×10¹⁵ |
| 900 | 10¹⁸ | −0.541 | +768 | +749 | +871 | +743 | +715 | 3.60×10¹⁵ |
| 900 | 3×10¹⁸ | −0.455 | +673 | +654 | +776 | +648 | +620 | 1.08×10¹⁶ |
| 900 | 10¹⁹ | −0.362 | +569 | +550 | +672 | +545 | +517 | 3.59×10¹⁶ |
| 900 | 3×10¹⁹ | −0.276 | +475 | +456 | +578 | +450 | +422 | 1.07×10¹⁷ |
| 900 | 10²⁰ | −0.181 | +371 | +352 | +474 | +347 | +318 | 3.53×10¹⁷ |
| 900 | 3×10²⁰ | −0.090 | +277 | +256 | +378 | +252 | +224 | 1.02×10¹⁸ |
| 900 | 10²¹ | +0.022 | +175 | +149 | +271 | +151 | +121 | 2.98×10¹⁸ |

With four different tenths of the k-points left out of the fit, the mean S at 300 K and 10¹⁹ holes per cm³ is +442.4, +442.2, +442.5 and +440.9.

With electrons, BoltzTraP2's sums give the following, with S in μV/K:

| T (K) | Net doping per cm³ | Fermi level into the band (eV) | S xx | S yy | S zz | Mean S | Mean S in the second model | σ/τ (S/(m s)) |
| --- | --- | --- | --- | --- | --- | --- | --- | --- |
| 300 | 10¹⁷ | −0.168 | −796 | −769 | −758 | −774 | −690 | 1.87×10¹⁵ |
| 300 | 3×10¹⁷ | −0.139 | −702 | −674 | −664 | −679 | −595 | 5.62×10¹⁵ |
| 300 | 10¹⁸ | −0.108 | −598 | −570 | −560 | −575 | −492 | 1.87×10¹⁶ |
| 300 | 3×10¹⁸ | −0.080 | −504 | −476 | −465 | −481 | −398 | 5.60×10¹⁶ |
| 300 | 10¹⁹ | −0.048 | −402 | −374 | −362 | −379 | −296 | 1.85×10¹⁷ |
| 300 | 3×10¹⁹ | −0.018 | −311 | −283 | −268 | −287 | −208 | 5.40×10¹⁷ |
| 300 | 10²⁰ | +0.019 | −218 | −191 | −166 | −194 | −121 | 1.66×10¹⁸ |
| 300 | 3×10²⁰ | +0.062 | −140 | −124 | −78 | −121 | −68 | 4.16×10¹⁸ |
| 300 | 10²¹ | +0.137 | −53 | −68 | −16 | −58 | −55 | 1.04×10¹⁹ |
| 600 | 10¹⁷ | −0.404 | −872 | −865 | −831 | −862 | −808 | 1.28×10¹⁵ |
| 600 | 3×10¹⁷ | −0.347 | −778 | −771 | −736 | −767 | −714 | 3.83×10¹⁵ |
| 600 | 10¹⁸ | −0.285 | −674 | −667 | −633 | −664 | −610 | 1.28×10¹⁶ |
| 600 | 3×10¹⁸ | −0.228 | −579 | −572 | −538 | −569 | −516 | 3.82×10¹⁶ |
| 600 | 10¹⁹ | −0.165 | −476 | −469 | −434 | −466 | −413 | 1.27×10¹⁷ |
| 600 | 3×10¹⁹ | −0.107 | −381 | −375 | −340 | −372 | −320 | 3.77×10¹⁷ |
| 600 | 10²⁰ | −0.041 | −278 | −274 | −238 | −270 | −223 | 1.22×10¹⁸ |
| 600 | 3×10²⁰ | +0.026 | −185 | −186 | −150 | −181 | −145 | 3.37×10¹⁸ |
| 600 | 10²¹ | +0.127 | −78 | −88 | −81 | −84 | −74 | 9.08×10¹⁸ |
| 900 | 10¹⁷ | −0.658 | −898 | −898 | −890 | −897 | −863 | 1.01×10¹⁵ |
| 900 | 3×10¹⁷ | −0.573 | −803 | −804 | −796 | −802 | −769 | 3.02×10¹⁵ |
| 900 | 10¹⁸ | −0.479 | −699 | −700 | −692 | −699 | −665 | 1.01×10¹⁶ |
| 900 | 3×10¹⁸ | −0.394 | −605 | −605 | −597 | −604 | −570 | 3.02×10¹⁶ |
| 900 | 10¹⁹ | −0.300 | −501 | −502 | −494 | −500 | −467 | 1.00×10¹⁷ |
| 900 | 3×10¹⁹ | −0.214 | −406 | −407 | −400 | −406 | −373 | 2.99×10¹⁷ |
| 900 | 10²⁰ | −0.117 | −302 | −304 | −299 | −302 | −272 | 9.78×10¹⁷ |
| 900 | 3×10²⁰ | −0.022 | −206 | −209 | −211 | −208 | −183 | 2.77×10¹⁸ |
| 900 | 10²¹ | +0.108 | −96 | −102 | −138 | −104 | −91 | 7.69×10¹⁸ |

With four different tenths of the k-points left out of the fit, the mean S at 300 K and 10¹⁹ electrons per cm³ is −380.3, −379.1, −376.6 and −376.2.

### Limits

The error bar on a Seebeck coefficient from the bands alone is its largest change when a tenth of the k-points is left out of the fit. That covers the sampling alone, and not the functional or the model. Spin–orbit coupling is left out of S11, though heavy elements make up much of a band edge in the run that relaxed the cell, so that side's mass is uncertain. No power factor is given for holes. The holes' conductivity mass is over 3 electron masses, so they would go only about an atomic spacing between collisions, and band transport doesn't describe them. No power factor is given for electrons. It would need the static permittivity and the elastic constants of this cell from DFT. The holes are so heavy that they may hop, and the Seebeck coefficient of a band then doesn't apply. The bands are taken as rigid, and as they are at 0 K. Whether the crystal can be doped so far, or survives these temperatures, isn't decided here.
